# The statistical mechanics of PoGeO3

The nominal charges in PoGeO3 are Po +2, Ge +4 and O -2. This works out the orderings within each of its polymorphs, which polymorph is lowest at each temperature, and whether it would split into other compounds. These energies come from the open learned potential PET-MAD (pet-mad-s v1.6.0), an open potential that learned r²SCAN, not from DFT, and are for static structures at zero pressure. Heights are in meV per atom above the lowest state that the search found. A structure is given by its space group, its conventional cell in Å and degrees, and one atom of each site, with its Wyckoff position and fractional coordinates. Wave vectors and meshes refer to the primitive cell that was calculated, which isn't always the one printed. An atom's neighbours are those within 1.2 times the distance of its nearest, with each distance scaled by the two atoms' covalent radii, and any within the sum of those radii.

## Exchanges

The energy in eV to exchange two atoms and relax, from the cheapest to the dearest exchange tried:
In S2, in a cell of 60 atoms: Ge with Po, 1.42 to 3.53.
In S3, in a cell of 60 atoms: Ge with Po, 0.65 to 3.07.
In S4, in a cell of 60 atoms: Ge with Po, 1.65 to 3.73.
In S5, in a cell of 60 atoms: Ge with Po, 1.77 to 3.42.
In S6, in a cell of 40 atoms: Ge with Po, 1.11 to 3.52.
In S7, in a cell of 60 atoms: Ge with Po, 1.78 to 4.78.
In S8, in a cell of 60 atoms: Ge with Po, 0.75 to 3.64.
In S9, in a cell of 60 atoms: Ge with Po, 0.88 to 3.16.
In S10, in a cell of 60 atoms: Ge with Po, 0.73 to 4.02.
In S11, in a cell of 60 atoms: Ge with Po, 0.45 to 3.23.
In S12, in a cell of 60 atoms: Ge with Po, 1.23 to 3.92.
In S13, in a cell of 40 atoms: Ge with Po, 1.17 to 4.49.

## Competing phases

22 phases of these elements were relaxed in the same potential. They are known or predicted structures, some with an element swapped. The lowest mixture of them with the composition PoGeO3, by shares of the atoms, with formation energies in eV per atom:
0.6000 of GeO2 (P42/mnm), -1.9058
0.1000 of Po (C2), 0.0000
0.3000 of PoO2 (Pbca), -1.1630
The mixture's formation energy is -1.4924 and that of the lowest state of PoGeO3 is -1.3908 eV per atom, so the crystal lies 101.6 meV/atom above the mixture at 0 K, without zero-point energy. At 0 K in this potential, PoGeO3 is unstable against decomposition into GeO2, Po and PoO2. A competing phase that the list lacks would raise that height.

Other phases, with the space group that each started in, its formation energy in eV per atom and its height in meV per atom above that mixture's plane:
Po (C2/m) 0.001, +1
PoO2 (Pbcn) -1.162, +1
Po (Pm-3m) 0.011, +11
PoO2 (P212121) -1.151, +12
Po (R-3m) 0.013, +13
GeO2 (Pbcn) -1.888, +18
PoGe2O6 (P-31m) -1.628, +31
PoO2 (P41212) -1.119, +44
GeO2 (P3121) -1.846, +60
Po2GeO6 (P21/c) -1.327, +83
Po16O25 (I-42m) -0.919, +145
Po25O38 (P1) -0.888, +164
O2 (C2/m) 0.000, +1744
O2 (C2/m) 0.102, +1846
O2 (P41212) 0.250, +1995
Ge (Fd-3m) 0.000, +2228
Ge (P63/mmc) 0.010, +2238
Ge (P63/mmc) 0.018, +2247

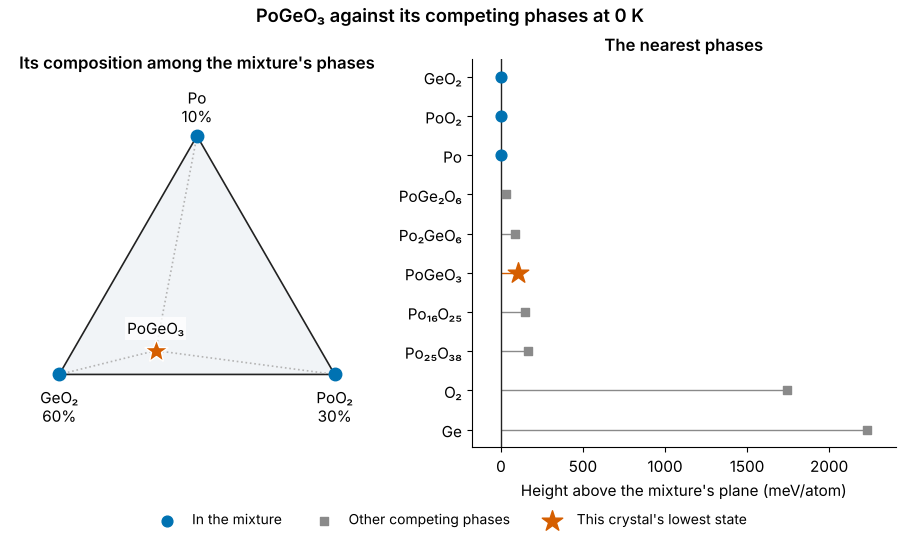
At 0 K the lowest state of PoGeO3 lies 101.6 meV/atom above the lowest mixture of the competing phases that were tried, which by shares of the atoms is 60% GeO2, 30% PoO2 and 10% Po. On the right, the lowest form of each nearby phase is set against a plane through the mixture's energies.

## The polymorphs against temperature

A polymorph is one ordered structure, or one framework with all its orderings, and states of nearly the same structure count as one. Its free energy is its static energy, with the free energy of its own orderings if it has any, plus harmonic vibrations, which for a framework are interpolated between those of up to three orderings. The symmetry copies of a framework's lowest ordering don't count as entropy in it. Polymorphs don't mix: at each temperature the crystal takes the one of lowest free energy. The harmonic estimate flatters floppy frameworks, above all when hot, and knows nothing of melting. Orderings are worked out for only a few frameworks at most, so any other polymorph has no entropy of mixing, and its free energy is an upper bound.

The polymorphs in order of free energy at 300 K, with the space group (at a tolerance of its own, so it can differ from the other tables') and the volume in Å³/atom of the lowest state, and the energy in meV per atom above the products: static, and then the free energy at 100, 300, 600 and 900 K:
S2, P-1, 16.71: +106.8; +100.6, +94.0, +82.6, +70.9
S3, P1, 16.74: +109.6; +103.5, +96.6, +84.8, +72.8
S4, P1, 16.58: +110.2; +104.5, +98.1, +87.2, +76.1
S5, P1, 18.30: +110.7; +106.2, +98.8, +86.9, +75.1
S9, P1, 16.71: +115.6; +110.2, +103.9, +93.2, +82.3
S8, P1, 18.55: +114.7; +110.5, +103.9, +93.3, +82.8
S11, P1, 18.42: +116.5; +112.0, +104.4, +92.3, +80.2
S16, P1, 17.00: +118.4; +112.4, +105.6, +93.9, +82.1
S12, P1, 17.20: +116.8; +111.8, +105.8, +95.8, +85.7
S13, P1, 18.74: +117.1; +113.2, +106.5, +95.9, +85.4
S14, P1, 18.64: +117.5; +113.3, +106.5, +95.7, +84.9
S18, P1, 18.85: +119.0; +114.3, +106.9, +95.0, +83.1
S15, P1, 17.25: +118.3; +113.2, +107.1, +96.9, +86.6
S19, P1, 17.09: +120.0; +114.1, +107.1, +95.3, +83.3
S21, P1, 16.57: +120.7; +114.8, +107.9, +96.1, +84.3
S26, P1, 19.03: +121.3; +116.5, +108.7, +96.0, +83.5
S7, P-1, 14.99: +113.6; +112.0, +113.3, +115.2, +116.9
S49, P1, 14.74: +125.8; +121.6, +121.1, +119.2, +116.9

Would PoGeO3 split into other compounds? At each temperature in K, its lowest polymorph, that polymorph's free energy in meV per atom above the products', so that it splits where this is positive, and the reaction:
0 (static): S1, +101.6; 2 PoGeO3 → 2 GeO2 + Po + PoO2
100: S2, +100.6; 2 PoGeO3 → 2 GeO2 + Po + PoO2
200: S2, +97.6; 2 PoGeO3 → 2 GeO2 + PoO2 + Po
300: S2, +94.0; 2 PoGeO3 → 2 GeO2 + PoO2 + Po
450: S2, +88.3; 2 PoGeO3 → 2 GeO2 + PoO2 + Po
600: S2, +82.6; 2 PoGeO3 → 2 GeO2 + PoO2 + Po
750: S2, +76.8; 2 PoGeO3 → 2 GeO2 + PoO2 + Po
900: S2, +70.9; 2 PoGeO3 → 2 GeO2 + PoO2 + Po

In this potential, at 100, 200, 300, 450, 600, 750 and 900 K PoGeO3 is unstable, and would split into GeO2, Po and PoO2. The products are the lowest mixture of the competing phases at each temperature, as ordered harmonic solids or ideal gases at 1 bar. There are no liquids, so a temperature at which a gas appears is rough. They form no solid solutions, which flatters a hot crystal. Nothing here says how fast it would split. Among the products at 0 K, Po and PoO2 came from a known structure with an element swapped. At 300 K, the form of Po that is used had over 1% of imaginary modes in a small supercell, so the products' free energy is rough.

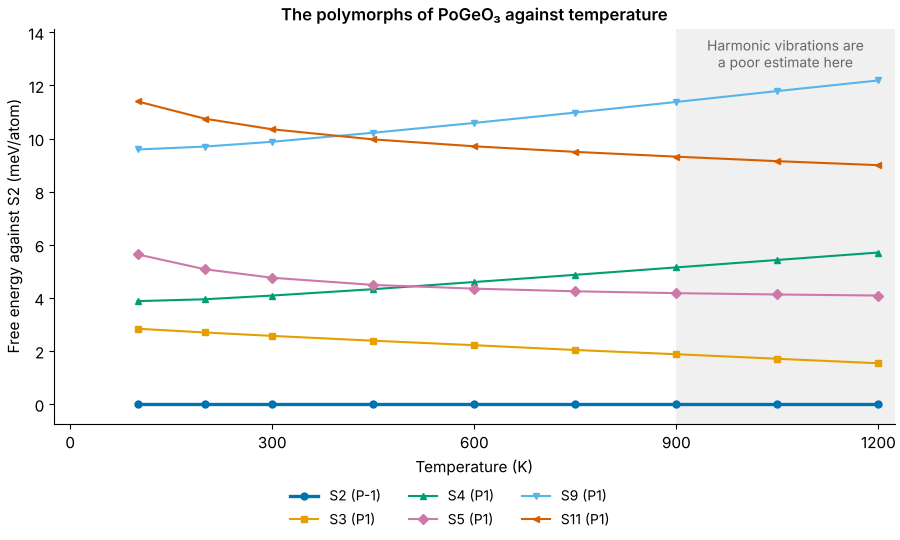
The free energies of the 6 polymorphs that come nearest to the lowest at some temperature up to 900 K, each with harmonic vibrations and any orderings of its own. The lowest is S2 from 100 to 900 K. The next is S3 at 300 K, 2.6 meV/atom higher, and S3 at 900 K, 1.9 meV/atom higher.

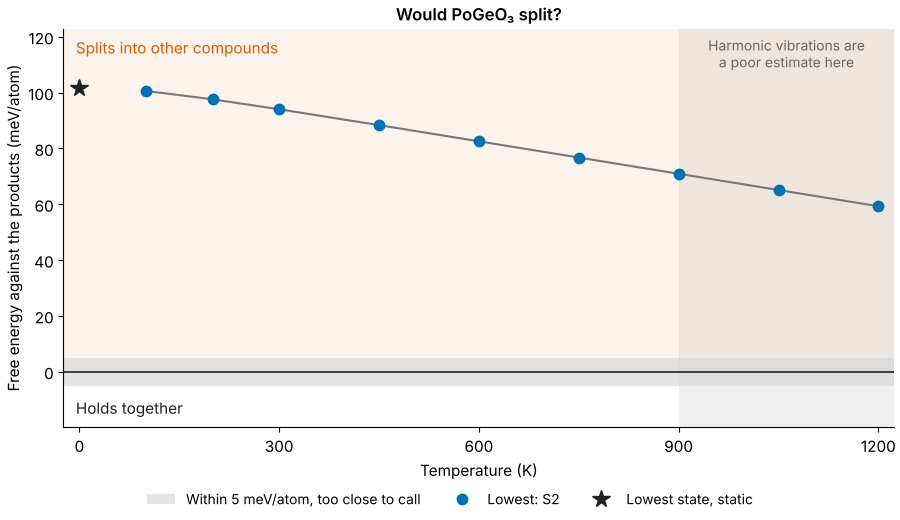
The free energy of the lowest polymorph against the lowest products at each temperature, in the learned potential with harmonic vibrations on both sides. It lies at +94.0 meV/atom at 300 K and +70.9 at 900 K. The products are GeO2, Po and PoO2 at 300 K, and the same at 900 K. They form no solid solutions, and nothing is allowed to melt.
